# Inelastic neutron scattering: K3Na7Li8Si6O3F36, polymorph F1

The nominal charges in K3Na7Li8Si6O3F36 are K +1, Na +1, Li +1, Si +4, O -2 and F -1.

The phonons here are calculated in the learned interatomic potential that was used for the structure search.

A neutron that creates a phonon loses that phonon's energy, so the scattering at each momentum transfer Q maps the spectrum. For one mode of angular frequency ω and eigenvector e, the strength is |Σ b·exp(−Q·U·Q/2)·(Q·e)/√m|²·(n + 1)·ħ/(2ω). Σ runs over the primitive cell's N atoms, b is the natural element's coherent scattering length in pymatgen's table, U the atom's mean square displacement, m its mass and n the mode's occupation. The dynamical matrix is taken at Q with the atoms' positions in its phases, so e already holds the phase factor through which the atoms interfere. S(Q, E) is the sum of the strengths in an energy bin, averaged over the directions of Q, and divided by N and by the bin's width. Modes under 0.1 THz are left out.

Polymorph F1 is an ensemble of orderings. This covers ordering F1-1 (P1, 63 atoms) and ordering F1-6 (P1, 63 atoms), which stand for 87% and 13% of its weight at 300 K, each for itself and for any uncalculated orderings that are assigned to it.

## Ordering F1-1

The phonons are the learned potential's, from a supercell of 3402 atoms. In each of 40 shells of Q, 0.25 1/Å thick, 100 vectors were drawn at random. The table gives S(Q, E) in thousandths of fm² per meV and atom, averaged over ranges of Q in 1/Å. Empty rows are skipped. Below the optical modes the scattering comes from few of the vectors, and is the least sure. Warming fills the low modes, but its thermal factor also weakens every one-phonon line, so the warm spectrum can lie under the cold one at high energies.

| Energy (meV) | 20 K, Q 0 to 2 | 20 K, Q 2 to 4 | 20 K, Q 4 to 6 | 20 K, Q 6 to 8 | 20 K, Q 8 to 10 | 300 K, Q 2 to 10 |
| --- | --- | --- | --- | --- | --- | --- |
| 0.0 to 2.6 | 0.5 | 11.3 | 12.5 | 23.4 | 38.8 | 110.2 |
| 2.6 to 5.2 | 2.2 | 35.5 | 80.8 | 128.6 | 195.3 | 286.3 |
| 5.2 to 7.8 | 3.1 | 47.2 | 112.8 | 178.6 | 277.4 | 280.5 |
| 7.8 to 10.4 | 2.5 | 36.5 | 84.1 | 133.1 | 208.1 | 169.0 |
| 10.4 to 13.0 | 2.4 | 33.9 | 79.1 | 124.3 | 200.6 | 136.0 |
| 13.0 to 15.7 | 2.3 | 30.2 | 68.6 | 109.2 | 176.2 | 106.6 |
| 15.7 to 18.3 | 1.7 | 19.1 | 43.7 | 72.9 | 109.7 | 61.1 |
| 18.3 to 20.9 | 1.6 | 16.2 | 39.2 | 64.0 | 96.4 | 49.2 |
| 20.9 to 23.5 | 1.3 | 11.4 | 28.2 | 47.0 | 70.6 | 33.2 |
| 23.5 to 26.1 | 1.5 | 13.6 | 32.3 | 56.8 | 81.0 | 35.2 |
| 26.1 to 28.7 | 1.5 | 13.0 | 31.2 | 53.2 | 78.0 | 32.1 |
| 28.7 to 31.3 | 1.5 | 10.6 | 26.6 | 44.2 | 64.0 | 25.8 |
| 31.3 to 33.9 | 1.1 | 7.8 | 19.0 | 32.2 | 46.4 | 18.0 |
| 33.9 to 36.5 | 1.0 | 9.6 | 24.7 | 40.7 | 58.5 | 20.7 |
| 36.5 to 39.1 | 1.4 | 9.8 | 26.5 | 44.7 | 61.2 | 21.9 |
| 39.1 to 41.7 | 0.7 | 4.8 | 12.0 | 20.6 | 28.2 | 10.2 |
| 41.7 to 44.4 | 0.8 | 4.5 | 11.8 | 19.9 | 27.2 | 9.5 |
| 44.4 to 47.0 | 1.3 | 6.6 | 18.6 | 31.6 | 44.4 | 14.1 |
| 47.0 to 49.6 | 1.4 | 5.9 | 16.4 | 30.0 | 40.8 | 11.8 |
| 49.6 to 52.2 | 0.9 | 3.5 | 9.9 | 18.4 | 24.6 | 7.8 |
| 52.2 to 54.8 | 0.5 | 2.2 | 6.1 | 10.8 | 15.1 | 4.6 |
| 54.8 to 57.4 | 1.5 | 7.4 | 21.2 | 37.8 | 52.7 | 16.3 |
| 57.4 to 60.0 | 1.2 | 7.7 | 21.6 | 37.1 | 52.9 | 16.6 |
| 60.0 to 62.6 | 1.0 | 6.8 | 18.0 | 30.5 | 44.4 | 14.3 |
| 62.6 to 65.2 | 0.6 | 3.5 | 9.9 | 17.5 | 24.5 | 7.7 |
| 65.2 to 67.8 | 0.7 | 3.4 | 10.8 | 19.1 | 25.6 | 8.2 |
| 67.8 to 70.4 | 0.5 | 2.3 | 6.8 | 12.7 | 16.7 | 5.3 |
| 70.4 to 73.1 | 0.3 | 1.3 | 3.8 | 7.1 | 9.0 | 2.8 |
| 73.1 to 75.7 | 0.1 | 0.5 | 1.7 | 3.3 | 4.0 | 1.3 |
| 75.7 to 78.3 | 0.7 | 2.0 | 6.3 | 11.8 | 16.5 | 5.1 |
| 78.3 to 80.9 | 0.6 | 1.6 | 4.6 | 9.3 | 11.4 | 3.8 |
| 80.9 to 83.5 | 0.2 | 0.6 | 1.5 | 2.9 | 4.0 | 1.2 |
| 83.5 to 86.1 | 0.1 | 0.6 | 1.2 | 2.3 | 3.3 | 1.1 |
| 86.1 to 88.7 | 0.2 | 1.6 | 2.9 | 6.3 | 9.0 | 2.9 |
| 88.7 to 91.3 | 0.2 | 1.5 | 2.6 | 5.9 | 7.9 | 2.6 |
| 91.3 to 93.9 | 0.2 | 1.2 | 2.1 | 4.7 | 6.6 | 2.1 |
| 93.9 to 96.5 | 0.2 | 1.0 | 1.9 | 4.2 | 5.2 | 1.8 |
| 96.5 to 99.1 | 0.2 | 1.2 | 2.3 | 4.9 | 6.6 | 2.2 |
| 99.1 to 101.8 | 0.1 | 0.5 | 0.8 | 1.9 | 2.3 | 0.8 |
| 101.8 to 104.4 | 0.0 | 0.2 | 0.3 | 0.6 | 0.7 | 0.3 |
| 120.0 to 122.6 | 0.1 | 0.6 | 1.4 | 2.8 | 3.9 | 1.2 |
| 122.6 to 125.2 | 0.0 | 0.2 | 0.5 | 0.9 | 1.0 | 0.4 |
| 125.2 to 127.8 | 0.1 | 0.5 | 1.1 | 2.4 | 3.2 | 1.1 |
| 127.8 to 130.5 | 0.1 | 0.5 | 1.0 | 2.3 | 3.2 | 1.1 |
| 130.5 to 133.1 | 0.0 | 0.0 | 0.0 | 0.0 | 0.0 | 0.0 |

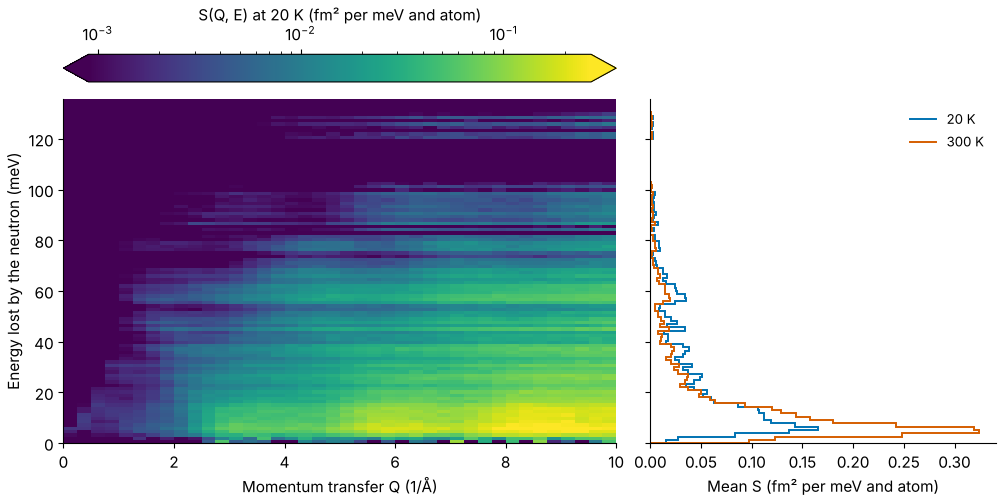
The coherent one-phonon scattering by a powder of ordering F1-1 at 20 K (left, on a logarithmic scale), and its mean over Q from 2 to 10 1/Å at two temperatures (right). The speckle comes from sampling 100 vectors in each shell of Q.

These are the peaks of the mean spectrum at 20 K. A peak is a bin, 1.30 meV wide, that stands over three combined standard errors above the dip between it and any higher one. The search starts after the first bin that lies wholly above 0.1 THz, and at most the ten highest are listed.

| Energy (meV) | THz | S (fm² per meV and atom) | Standard error of S over ten batches of directions |
| --- | --- | --- | --- |
| 5.9 | 1.42 | 0.1651 | ±0.0020 |
| 20.2 | 4.89 | 0.0560 | ±0.0005 |
| 26.7 | 6.47 | 0.0508 | ±0.0005 |
| 30.7 | 7.41 | 0.0409 | ±0.0007 |
| 37.2 | 8.99 | 0.0386 | ±0.0005 |
| 42.4 | 10.25 | 0.0178 | ±0.0002 |
| 45.0 | 10.88 | 0.0337 | ±0.0003 |
| 47.6 | 11.51 | 0.0259 | ±0.0003 |
| 56.7 | 13.72 | 0.0352 | ±0.0002 |
| 65.9 | 15.93 | 0.0168 | ±0.0002 |

## Ordering F1-6

The phonons are the learned potential's, from a supercell of 3402 atoms. In each of 40 shells of Q, 0.25 1/Å thick, 100 vectors were drawn at random. The table gives S(Q, E) in thousandths of fm² per meV and atom, averaged over ranges of Q in 1/Å. Empty rows are skipped. Below the optical modes the scattering comes from few of the vectors, and is the least sure. Warming fills the low modes, but its thermal factor also weakens every one-phonon line, so the warm spectrum can lie under the cold one at high energies.

| Energy (meV) | 20 K, Q 0 to 2 | 20 K, Q 2 to 4 | 20 K, Q 4 to 6 | 20 K, Q 6 to 8 | 20 K, Q 8 to 10 | 300 K, Q 2 to 10 |
| --- | --- | --- | --- | --- | --- | --- |
| 0.0 to 2.6 | 0.5 | 6.9 | 14.5 | 18.1 | 32.7 | 96.2 |
| 2.6 to 5.2 | 1.3 | 21.2 | 49.9 | 74.1 | 111.5 | 204.1 |
| 5.2 to 7.8 | 2.8 | 40.9 | 94.4 | 150.9 | 243.3 | 274.1 |
| 7.8 to 10.4 | 2.5 | 37.1 | 92.8 | 140.5 | 224.5 | 201.2 |
| 10.4 to 13.1 | 2.5 | 33.3 | 80.7 | 128.1 | 205.0 | 152.8 |
| 13.1 to 15.7 | 2.2 | 31.4 | 71.6 | 116.3 | 183.8 | 121.1 |
| 15.7 to 18.3 | 1.8 | 21.4 | 49.5 | 82.9 | 127.5 | 75.1 |
| 18.3 to 20.9 | 1.6 | 16.5 | 39.6 | 64.5 | 98.7 | 54.0 |
| 20.9 to 23.5 | 1.4 | 12.6 | 29.9 | 50.8 | 73.7 | 38.0 |
| 23.5 to 26.1 | 1.3 | 12.6 | 30.2 | 52.0 | 75.4 | 35.5 |
| 26.1 to 28.7 | 1.5 | 12.9 | 31.4 | 54.7 | 80.5 | 35.6 |
| 28.7 to 31.3 | 1.4 | 10.9 | 27.1 | 44.9 | 65.0 | 28.6 |
| 31.3 to 33.9 | 1.2 | 8.3 | 20.7 | 35.0 | 52.0 | 21.3 |
| 33.9 to 36.5 | 1.1 | 9.0 | 21.9 | 38.4 | 54.5 | 21.2 |
| 36.5 to 39.2 | 1.4 | 10.6 | 28.1 | 48.5 | 67.8 | 26.0 |
| 39.2 to 41.8 | 0.8 | 5.3 | 13.1 | 22.7 | 32.3 | 12.3 |
| 41.8 to 44.4 | 0.7 | 4.5 | 11.5 | 19.9 | 28.8 | 10.6 |
| 44.4 to 47.0 | 1.4 | 7.7 | 21.4 | 36.2 | 49.9 | 17.9 |
| 47.0 to 49.6 | 1.3 | 5.3 | 14.9 | 27.2 | 36.9 | 12.4 |
| 49.6 to 52.2 | 1.1 | 4.4 | 12.3 | 23.1 | 31.3 | 10.6 |
| 52.2 to 54.8 | 0.4 | 1.7 | 5.0 | 8.6 | 11.7 | 4.0 |
| 54.8 to 57.4 | 1.3 | 7.2 | 20.5 | 35.8 | 50.3 | 17.1 |
| 57.4 to 60.0 | 1.4 | 8.6 | 24.8 | 43.1 | 60.5 | 20.8 |
| 60.0 to 62.6 | 0.8 | 5.5 | 14.8 | 26.0 | 36.9 | 12.7 |
| 62.6 to 65.3 | 0.6 | 3.6 | 9.8 | 17.2 | 24.4 | 8.4 |
| 65.3 to 67.9 | 0.7 | 3.4 | 10.6 | 19.4 | 26.6 | 8.9 |
| 67.9 to 70.5 | 0.5 | 2.5 | 7.8 | 13.7 | 18.1 | 6.4 |
| 70.5 to 73.1 | 0.3 | 1.5 | 4.3 | 8.5 | 10.7 | 3.8 |
| 73.1 to 75.7 | 0.1 | 0.4 | 1.2 | 2.0 | 2.9 | 1.0 |
| 75.7 to 78.3 | 0.8 | 2.0 | 6.6 | 12.8 | 17.7 | 5.8 |
| 78.3 to 80.9 | 0.4 | 1.1 | 3.4 | 6.6 | 8.7 | 3.0 |
| 80.9 to 83.5 | 0.2 | 0.5 | 1.4 | 2.9 | 3.9 | 1.4 |
| 83.5 to 86.1 | 0.1 | 0.8 | 1.4 | 2.8 | 3.8 | 1.3 |
| 86.1 to 88.7 | 0.2 | 1.8 | 3.0 | 6.5 | 9.3 | 3.2 |
| 88.7 to 91.4 | 0.2 | 1.6 | 2.9 | 6.2 | 8.9 | 3.0 |
| 91.4 to 94.0 | 0.1 | 1.0 | 1.8 | 3.9 | 5.5 | 1.9 |
| 94.0 to 96.6 | 0.1 | 1.0 | 1.7 | 4.0 | 5.4 | 1.8 |
| 96.6 to 99.2 | 0.2 | 1.1 | 1.9 | 4.5 | 6.1 | 2.1 |
| 99.2 to 101.8 | 0.1 | 0.6 | 1.0 | 2.4 | 3.1 | 1.1 |
| 101.8 to 104.4 | 0.0 | 0.1 | 0.3 | 0.5 | 0.6 | 0.3 |
| 117.5 to 120.1 | 0.2 | 0.6 | 1.5 | 2.9 | 4.1 | 1.4 |
| 120.1 to 122.7 | 0.0 | 0.1 | 0.2 | 0.4 | 0.5 | 0.2 |
| 122.7 to 125.3 | 0.1 | 0.5 | 1.2 | 2.5 | 3.2 | 1.1 |
| 133.1 to 135.7 | 0.1 | 0.6 | 1.1 | 2.6 | 3.5 | 1.1 |

These are the peaks of the mean spectrum at 20 K. A peak is a bin, 1.31 meV wide, that stands over three combined standard errors above the dip between it and any higher one. The search starts after the first bin that lies wholly above 0.1 THz, and at most the ten highest are listed.

| Energy (meV) | THz | S (fm² per meV and atom) | Standard error of S over ten batches of directions |
| --- | --- | --- | --- |
| 7.2 | 1.74 | 0.1431 | ±0.0014 |
| 28.1 | 6.78 | 0.0460 | ±0.0003 |
| 30.7 | 7.42 | 0.0393 | ±0.0004 |
| 35.9 | 8.68 | 0.0390 | ±0.0004 |
| 38.5 | 9.31 | 0.0416 | ±0.0004 |
| 42.4 | 10.26 | 0.0172 | ±0.0002 |
| 45.0 | 10.89 | 0.0345 | ±0.0003 |
| 48.9 | 11.83 | 0.0247 | ±0.0004 |
| 58.1 | 14.04 | 0.0352 | ±0.0003 |
| 65.9 | 15.94 | 0.0167 | ±0.0002 |

## Limits

As a test, six supercells were drawn from the harmonic phonons' own distribution of displacements, with zero-point motion. This is the rms force that the harmonic constants miss in them, as a share of the whole, at the first of 100, 300 and 600 K where it passes 40%. The test's supercell is smaller than the phonons', and has harmonic constants of its own. A large share need not shift an element's mean frequency much.

| T (K) | All atoms of ordering F1-1 | Li | O | F | Na | Si | K |
| --- | --- | --- | --- | --- | --- | --- | --- |
| 300 | 34% | 50% | 27% | 37% | 59% | 22% | 41% |
| 600 | 84% | 91% | 41% | 86% | 98% | 30% | 60% |

| T (K) | All atoms of ordering F1-6 | Li | O | F | Na | Si | K |
| --- | --- | --- | --- | --- | --- | --- | --- |
| 300 | 30% | 44% | 21% | 32% | 51% | 22% | 40% |
| 600 | 68% | 54% | 26% | 71% | 93% | 28% | 52% |

The bars cover the sampling alone. Incoherent scattering, absorption, scattering by several phonons and the modes' widths are left out, as is which Q and E an instrument can reach. In ordering F1-1 84% of the rms force at 600 K isn't harmonic, so its values at that temperature and above are rough. For Na in ordering F1-1 59% of the rms force isn't harmonic at 300 K, so that element's motion is rough from there. In ordering F1-6 68% of the rms force at 600 K isn't harmonic, so its values at that temperature and above are rough. For Na in ordering F1-6 51% of the rms force isn't harmonic at 300 K, so that element's motion is rough from there. No separate long-range electric term is added to the phonons, so the splitting of longitudinal from transverse optical modes is missing at Γ and rough near it.
